# Growing a film: the amorphous limit and substrates: Ra2HoIn2I13, polymorph S1

The nominal charges in Ra2HoIn2I13 are Ra +2, Ho +3, In +3 and I -1.

Five copies of S1, of 108 atoms each, were melted in the learned potential at 2500 K, which is superheated and no melting point, and held there for 4 ps. Each liquid was relaxed as it stood, and also cooled from 1875 to 500 K at 85.9 K/ps and then relaxed.

To melt it, the crystal was expanded and heated in steps. The slowest element's mean square displacement in each step, as the median of the five, and then in each held liquid over its second half:
```
1200 K  1.06 Å²
1600 K  1.92 Å²
2000 K  2.63 Å²
2500 K  4.14 Å²
in the liquids: 13.6 10.7 7.3 7.7 7.6 Å²
```

Energies in meV/atom at 0 K. Strongest Bragg peak (S1 has 0.32; above 0.5 not counted as a glass, a test that a recrystallised sample would pass here). Share of the nominal anions bonded to another one.
```
melt  quench   E - E(S1)  V/V(S1)  Bragg peak  paired anions
   1  at once     +101.5     1.05        0.16           0.14
   2  at once      +76.0     1.02        0.14           0.14
   3  at once      +76.9     1.04        0.13           0.08
   4  at once      +81.1     1.03        0.17           0.10
   5  at once      +82.2     1.04        0.16           0.15
   1  cooled       +45.8     1.07        0.15           0.04
   2  cooled       +44.8     1.14        0.14           0.00
   3  cooled       +71.2     1.14        0.15           0.08
   4  cooled       +49.0     1.10        0.13           0.04
   5  cooled       +42.8     1.10        0.22           0.00
at once: 5 glasses, lowest +76.0, mean +83.5, standard deviation 10.4
cooled: 5 glasses, lowest +42.8, mean +50.7, standard deviation 11.7
```

The samples are small and were cooled in picoseconds, so a real amorphous film would lie lower, and the limit is an upper bound. The standard deviation is between melts, and leaves out the error of the potential. Only lattices were compared, with nothing calculated of the interface or of reactions at it. Matches in large cells often arise by chance. The glasses have more bonds between anions than the crystal, so they aren't quite the same compound in another arrangement.

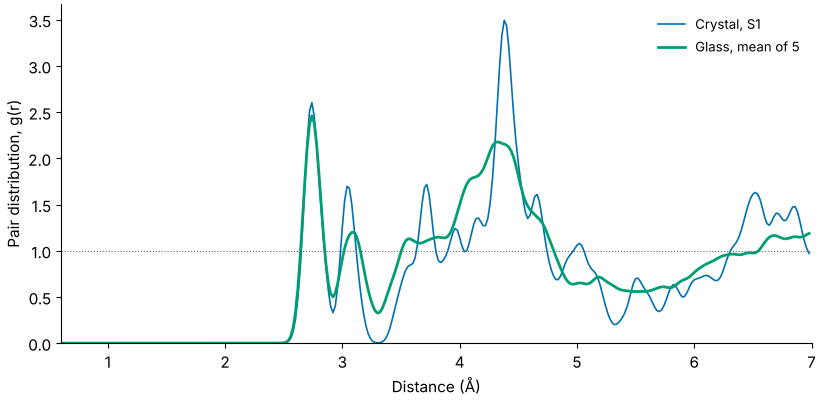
The pair distribution of all atoms in S1 and in the cooled glasses, broadened by 0.05 Å.

Each close polymorph's matches follow. Planes are indexed in the conventional cell on the first line, and a positive strain stretches the film.

```
S1: Cc, a b c 19.210 11.984 16.196, angles 90.0 114.6 90.0, from DFT
substrates that match: 0 of 29
```

```
S18: P1, a b c 11.356 11.378 14.481, angles 102.2 105.2 101.9, from DFT
substrates that match: 0 of 29
```

```
F1: P1, a b c 11.343 11.415 14.469, angles 105.3 102.0 102.0, from DFT, at this ordering's positions with shared sites taken as one
substrates that match: 0 of 29
```

```
S2: Cc, a b c 18.477 12.164 15.687, angles 90.0 109.0 90.0, from DFT
substrates that match: 0 of 29
```

```
S6: P1, a b c 11.354 11.385 20.175, angles 90.9 93.7 101.5, from DFT
substrates that match: 0 of 29
```

```
S8: P1, a b c 11.172 11.598 14.390, angles 102.3 103.9 101.6, from DFT
substrates that match: 0 of 29
```

```
F2: P1, a b c 11.294 12.179 14.181, angles 103.7 98.4 105.5, from DFT, at this ordering's positions with shared sites taken as one
substrates that match: 0 of 29
```

```
S10: P1, a b c 11.162 12.210 14.374, angles 104.3 97.3 106.9, from DFT
substrates that match: 0 of 29
```

```
S15: P1, a b c 11.222 14.209 16.737, angles 83.1 89.9 77.3, from DFT
substrates that match: 0 of 29
```
